# Photoelasticity: Mg3TeI10, polymorph S1

The nominal charges in Mg3TeI10 are Mg +2, Te +4 and I -1.

The modes are from r²SCAN+rVV10, and the response to a field from r²SCAN, in our DFT code.

A strain changes the refractive indices. The photoelastic tensor p is the slope of the inverse of ε∞ against the strain.

The relaxed cell was strained in each of the six ways, in both senses, with the atoms held at their fractional places. The stress in GPa, positive in tension, and the forces in eV/Å are from r²SCAN+rVV10 on a mesh of 4×3×2 k-points. ε∞ is from r²SCAN on a mesh of 3×2×2. Shears are engineering strains, and tensors are listed as xx, yy, zz, yz, xz and xy. Our DFT code returned:

```
strain xx +1%
stress 0.5367 0.1858 0.2088 0.0010 0.0350 -0.0007
ε∞ 5.236105 5.094028 4.367448 -0.005238 0.060558 -0.023464
Mg1 -0.00075 -0.00045 0.00046
Mg2 -0.00191 0.00112 0.00124
Mg3 0.00191 -0.00112 -0.00124
Mg4 0.00000 0.00000 0.00000
Mg5 0.00000 0.00000 0.00000
Mg6 0.00075 0.00045 -0.00046
Te1 -0.00031 0.01708 0.00106
Te2 0.00031 -0.01708 -0.00106
I1 0.00054 0.00073 -0.03440
I2 0.00048 -0.00047 0.03368
I3 0.02825 -0.02966 -0.02671
I4 -0.00054 -0.00073 0.03440
I5 0.02783 0.02897 -0.02595
I6 -0.06421 0.00528 -0.04870
I7 -0.01697 0.00042 -0.02922
I8 0.06394 0.00459 0.04953
I9 0.00103 -0.00014 0.03277
I10 -0.06394 -0.00459 -0.04953
I11 0.06421 -0.00528 0.04870
I12 -0.02783 -0.02897 0.02595
I13 -0.00103 0.00014 -0.03277
I14 -0.02825 0.02966 0.02671
I15 0.01697 -0.00042 0.02922
I16 -0.00048 0.00047 -0.03368
I17 -0.00115 0.00033 -0.03386
I18 0.00115 -0.00033 0.03386
I19 -0.00109 0.00064 0.03452
I20 0.00109 -0.00064 -0.03452

strain xx -1%
stress -0.5783 -0.2012 -0.2276 0.0010 -0.0288 -0.0008
ε∞ 5.259663 5.152780 4.401487 -0.005482 0.048954 -0.023678
Mg1 0.00097 0.00053 -0.00269
Mg2 0.00211 0.00091 -0.00178
Mg3 -0.00211 -0.00091 0.00178
Mg4 0.00000 0.00000 0.00000
Mg5 0.00000 0.00000 0.00000
Mg6 -0.00097 -0.00053 0.00269
Te1 -0.00010 -0.01437 0.00121
Te2 0.00010 0.01437 -0.00121
I1 -0.00197 0.00039 0.03736
I2 0.00117 0.00012 -0.03474
I3 -0.02855 0.02410 0.02833
I4 0.00197 -0.00039 -0.03736
I5 -0.02884 -0.02474 0.02938
I6 0.06761 -0.00195 0.05503
I7 0.02073 0.00042 0.03149
I8 -0.06769 -0.00289 -0.05409
I9 0.00121 0.00002 -0.03497
I10 0.06769 0.00289 0.05409
I11 -0.06761 0.00195 -0.05503
I12 0.02884 0.02474 -0.02938
I13 -0.00121 -0.00002 0.03497
I14 0.02855 -0.02410 -0.02833
I15 -0.02073 -0.00042 -0.03149
I16 -0.00117 -0.00012 0.03474
I17 -0.00047 0.00069 0.03441
I18 0.00047 -0.00069 -0.03441
I19 0.00281 -0.00054 -0.03786
I20 -0.00281 0.00054 0.03786

strain yy +1%
stress 0.1887 0.5215 0.2118 0.0011 -0.0322 -0.0009
ε∞ 5.213629 5.110117 4.365861 -0.005410 0.049585 -0.023086
Mg1 0.00075 -0.00053 0.00038
Mg2 -0.00055 0.00093 -0.00095
Mg3 0.00055 -0.00093 0.00095
Mg4 0.00000 0.00000 0.00000
Mg5 0.00000 0.00000 0.00000
Mg6 -0.00075 0.00053 -0.00038
Te1 -0.00024 0.08519 0.00107
Te2 0.00024 -0.08519 -0.00107
I1 0.00023 -0.00029 -0.03441
I2 -0.00151 -0.00060 0.03285
I3 0.03654 -0.08060 -0.05205
I4 -0.00023 0.00029 0.03441
I5 0.03605 0.07957 -0.05113
I6 0.00283 0.02683 -0.01659
I7 0.01365 0.00013 -0.04540
I8 -0.00306 0.02622 0.01745
I9 0.00015 -0.00026 0.03461
I10 0.00306 -0.02622 -0.01745
I11 -0.00283 -0.02683 0.01659
I12 -0.03605 -0.07957 0.05113
I13 -0.00015 0.00026 -0.03461
I14 -0.03654 0.08060 0.05205
I15 -0.01365 -0.00013 0.04540
I16 0.00151 0.00060 -0.03285
I17 0.00130 -0.00069 -0.03314
I18 -0.00130 0.00069 0.03314
I19 -0.00045 -0.00079 0.03390
I20 0.00045 0.00079 -0.03390

strain yy -1%
stress -0.1980 -0.5682 -0.2308 0.0008 0.0400 -0.0006
ε∞ 5.282023 5.136984 4.402935 -0.005280 0.059464 -0.024067
Mg1 -0.00055 0.00066 -0.00260
Mg2 0.00069 0.00105 0.00061
Mg3 -0.00069 -0.00105 -0.00061
Mg4 0.00000 0.00000 0.00000
Mg5 0.00000 0.00000 0.00000
Mg6 0.00055 -0.00066 0.00260
Te1 -0.00018 -0.08520 0.00118
Te2 0.00018 0.08520 -0.00118
I1 0.00253 0.00146 0.03737
I2 -0.00082 0.00020 -0.03389
I3 -0.03870 0.07735 0.05665
I4 -0.00253 -0.00146 -0.03737
I5 -0.03891 -0.07763 0.05752
I6 -0.00572 -0.02558 0.01934
I7 -0.01523 0.00074 0.04884
I8 0.00561 -0.02660 -0.01843
I9 -0.00205 0.00015 -0.03680
I10 -0.00561 0.02660 0.01843
I11 0.00572 0.02558 -0.01934
I12 0.03891 0.07763 -0.05752
I13 0.00205 -0.00015 0.03680
I14 0.03870 -0.07735 -0.05665
I15 0.01523 -0.00074 -0.04884
I16 0.00082 -0.00020 0.03389
I17 0.00098 0.00171 0.03368
I18 -0.00098 -0.00171 -0.03368
I19 -0.00204 0.00093 -0.03720
I20 0.00204 -0.00093 0.03720

strain zz +1%
stress 0.2090 0.2115 0.5005 0.0008 -0.0021 -0.0007
ε∞ 5.227460 5.107370 4.345525 -0.005256 0.053588 -0.023515
Mg1 0.00032 0.00000 -0.00098
Mg2 -0.00008 0.00095 -0.00029
Mg3 0.00008 -0.00095 0.00029
Mg4 0.00000 0.00000 0.00000
Mg5 0.00000 0.00000 0.00000
Mg6 -0.00032 0.00000 0.00098
Te1 -0.00009 0.06792 0.00078
Te2 0.00009 -0.06792 -0.00078
I1 0.00108 0.00201 -0.07263
I2 -0.00040 -0.00100 0.07405
I3 0.03083 -0.05310 -0.06757
I4 -0.00108 -0.00201 0.07263
I5 0.03081 0.05237 -0.06719
I6 -0.02684 0.01537 -0.06405
I7 -0.00163 0.00048 -0.06297
I8 0.02668 0.01461 0.06491
I9 0.00141 0.00050 0.07248
I10 -0.02668 -0.01461 -0.06491
I11 0.02684 -0.01537 0.06405
I12 -0.03081 -0.05237 0.06719
I13 -0.00141 -0.00050 -0.07248
I14 -0.03083 0.05310 0.06757
I15 0.00163 -0.00048 0.06297
I16 0.00040 0.00100 -0.07405
I17 0.00143 0.00012 -0.07470
I18 -0.00143 -0.00012 0.07470
I19 -0.00022 0.00163 0.07226
I20 0.00022 -0.00163 -0.07226

strain zz -1%
stress -0.2274 -0.2312 -0.5270 0.0013 0.0096 -0.0008
ε∞ 5.268341 5.139120 4.423507 -0.005453 0.055568 -0.023630
Mg1 -0.00019 0.00009 -0.00124
Mg2 0.00014 0.00109 -0.00014
Mg3 -0.00014 -0.00109 0.00014
Mg4 0.00000 0.00000 0.00000
Mg5 0.00000 0.00000 0.00000
Mg6 0.00019 -0.00009 0.00124
Te1 -0.00036 -0.06949 0.00151
Te2 0.00036 0.06949 -0.00151
I1 -0.00005 -0.00098 0.07489
I2 -0.00031 0.00066 -0.07465
I3 -0.03265 0.04949 0.07088
I4 0.00005 0.00098 -0.07489
I5 -0.03338 -0.05009 0.07234
I6 0.02601 -0.01301 0.06699
I7 0.00308 0.00035 0.06432
I8 -0.02621 -0.01384 -0.06610
I9 -0.00175 -0.00064 -0.07406
I10 0.02621 0.01384 0.06610
I11 -0.02601 0.01301 -0.06699
I12 0.03338 0.05009 -0.07234
I13 0.00175 0.00064 0.07406
I14 0.03265 -0.04949 -0.07088
I15 -0.00308 -0.00035 -0.06432
I16 0.00031 -0.00066 0.07465
I17 -0.00079 0.00089 0.07483
I18 0.00079 -0.00089 -0.07483
I19 -0.00060 -0.00158 -0.07485
I20 0.00060 0.00158 0.07485

strain yz +2%
stress -0.0096 -0.0197 -0.0263 0.4145 0.0047 -0.0680
ε∞ 5.249027 5.125668 4.386014 0.014659 0.054565 -0.042296
Mg1 -0.00104 -0.00152 -0.00235
Mg2 0.00069 -0.00124 -0.00070
Mg3 -0.00069 0.00124 0.00070
Mg4 0.00000 0.00000 0.00000
Mg5 0.00000 0.00000 0.00000
Mg6 0.00104 0.00152 0.00235
Te1 -0.05246 -0.00401 0.15357
Te2 0.05246 0.00401 -0.15357
I1 0.00093 -0.05494 0.00855
I2 -0.00013 0.05261 -0.00502
I3 0.04975 -0.10976 -0.09414
I4 -0.00093 0.05494 -0.00855
I5 -0.05851 -0.11535 0.10765
I6 0.00182 -0.03372 0.03269
I7 -0.00270 -0.09011 0.00494
I8 0.00548 0.03314 0.02826
I9 -0.00098 0.05699 -0.00302
I10 -0.00548 -0.03314 -0.02826
I11 -0.00182 0.03372 -0.03269
I12 0.05851 0.11535 -0.10765
I13 0.00098 -0.05699 0.00302
I14 -0.04975 0.10976 0.09414
I15 0.00270 0.09011 -0.00494
I16 0.00013 -0.05261 0.00502
I17 0.00032 -0.05395 0.00166
I18 -0.00032 0.05395 -0.00166
I19 -0.00111 0.05450 -0.00079
I20 0.00111 -0.05450 0.00079

strain yz -2%
stress -0.0096 -0.0204 -0.0253 -0.4126 0.0047 0.0665
ε∞ 5.247972 5.123503 4.386121 -0.025327 0.053957 -0.004982
Mg1 0.00106 0.00154 0.00002
Mg2 -0.00071 0.00327 0.00047
Mg3 0.00071 -0.00327 -0.00047
Mg4 0.00000 0.00000 0.00000
Mg5 0.00000 0.00000 0.00000
Mg6 -0.00106 -0.00154 -0.00002
Te1 0.05203 -0.00433 -0.15127
Te2 -0.05203 0.00433 0.15127
I1 0.00082 0.05585 0.00006
I2 -0.00133 -0.05269 -0.00158
I3 -0.05793 0.11494 0.10701
I4 -0.00082 -0.05585 -0.00006
I5 0.04960 0.10892 -0.09293
I6 -0.00566 0.03395 -0.02739
I7 -0.00276 0.09097 0.00472
I8 -0.00199 -0.03452 -0.03177
I9 -0.00008 -0.05724 -0.00524
I10 0.00199 0.03452 0.03177
I11 0.00566 -0.03395 0.02739
I12 -0.04960 -0.10892 0.09293
I13 0.00008 0.05724 0.00524
I14 0.05793 -0.11494 -0.10701
I15 0.00276 -0.09097 -0.00472
I16 0.00133 0.05269 0.00158
I17 0.00092 0.05519 0.00464
I18 -0.00092 -0.05519 -0.00464
I19 -0.00044 -0.05457 -0.00814
I20 0.00044 0.05457 0.00814

strain xz +2%
stress 0.0442 -0.0827 -0.0373 0.0010 0.4231 -0.0007
ε∞ 5.280463 5.104406 4.388005 -0.006169 0.076378 -0.023502
Mg1 0.00093 -0.00136 0.00070
Mg2 0.00098 0.00117 -0.00161
Mg3 -0.00098 -0.00117 0.00161
Mg4 0.00000 0.00000 0.00000
Mg5 0.00000 0.00000 0.00000
Mg6 -0.00093 0.00136 -0.00070
Te1 -0.00045 -0.09419 0.00144
Te2 0.00045 0.09419 -0.00144
I1 -0.05602 0.00046 0.00539
I2 0.05551 0.00066 -0.00358
I3 -0.06171 0.06007 0.07044
I4 0.05602 -0.00046 -0.00539
I5 -0.06238 -0.06105 0.07210
I6 -0.10442 -0.00597 -0.05376
I7 -0.05924 0.00051 0.00701
I8 0.10416 -0.00676 0.05463
I9 0.05330 -0.00124 -0.00156
I10 -0.10416 0.00676 -0.05463
I11 0.10442 0.00597 0.05376
I12 0.06238 0.06105 -0.07210
I13 -0.05330 0.00124 0.00156
I14 0.06171 -0.06007 -0.07044
I15 0.05924 -0.00051 -0.00701
I16 -0.05551 -0.00066 0.00358
I17 -0.05505 0.00044 0.00539
I18 0.05505 -0.00044 -0.00539
I19 0.05676 0.00029 -0.00387
I20 -0.05676 -0.00029 0.00387

strain xz -2%
stress -0.0834 0.0615 -0.0137 0.0010 -0.4163 -0.0008
ε∞ 5.219268 5.144096 4.384227 -0.004631 0.033548 -0.023827
Mg1 -0.00070 0.00148 -0.00308
Mg2 -0.00076 0.00081 0.00096
Mg3 0.00076 -0.00081 -0.00096
Mg4 0.00000 0.00000 0.00000
Mg5 0.00000 0.00000 0.00000
Mg6 0.00070 -0.00148 0.00308
Te1 0.00001 0.09317 0.00085
Te2 -0.00001 -0.09317 -0.00085
I1 0.05620 0.00058 0.00341
I2 -0.05567 -0.00113 -0.00332
I3 0.05970 -0.06111 -0.06373
I4 -0.05620 -0.00058 -0.00341
I5 0.05960 0.06074 -0.06352
I6 0.11397 0.00922 0.06631
I7 0.06404 0.00033 0.00033
I8 -0.11406 0.00838 -0.06542
I9 -0.05273 0.00105 -0.00610
I10 0.11406 -0.00838 0.06542
I11 -0.11397 -0.00922 -0.06631
I12 -0.05960 -0.06074 0.06352
I13 0.05273 -0.00105 0.00610
I14 -0.05970 0.06111 0.06373
I15 -0.06404 -0.00033 -0.00033
I16 0.05567 0.00113 0.00332
I17 0.05513 0.00035 0.00098
I18 -0.05513 -0.00035 -0.00098
I19 -0.05681 -0.00032 -0.00529
I20 0.05681 0.00032 0.00529

strain xy +2%
stress -0.0198 -0.0109 -0.0082 -0.0663 0.0038 0.3653
ε∞ 5.248744 5.123282 4.384683 -0.014206 0.055304 -0.012300
Mg1 -0.00060 0.00514 -0.00151
Mg2 -0.00070 0.00232 0.00000
Mg3 0.00070 -0.00232 0.00000
Mg4 0.00000 0.00000 0.00000
Mg5 0.00000 0.00000 0.00000
Mg6 0.00060 -0.00514 0.00151
Te1 0.02346 -0.00108 -0.09111
Te2 -0.02346 0.00108 0.09111
I1 0.00071 -0.00266 0.00001
I2 -0.00156 -0.00105 -0.00075
I3 -0.05998 0.07613 0.05760
I4 -0.00071 0.00266 -0.00001
I5 0.05631 0.07708 -0.04993
I6 -0.00445 -0.00197 -0.01164
I7 -0.00029 0.03705 0.00242
I8 -0.00163 0.00289 -0.01251
I9 -0.00085 0.00288 -0.00129
I10 0.00163 -0.00289 0.01251
I11 0.00445 0.00197 0.01164
I12 -0.05631 -0.07708 0.04993
I13 0.00085 -0.00288 0.00129
I14 0.05998 -0.07613 -0.05760
I15 0.00029 -0.03705 -0.00242
I16 0.00156 0.00105 0.00075
I17 0.00103 0.00139 0.00030
I18 -0.00103 -0.00139 -0.00030
I19 -0.00123 0.00186 -0.00310
I20 0.00123 -0.00186 0.00310

strain xy -2%
stress -0.0201 -0.0102 -0.0084 0.0683 0.0036 -0.3668
ε∞ 5.250858 5.123939 4.385078 0.003485 0.053293 -0.034725
Mg1 0.00068 -0.00496 -0.00072
Mg2 0.00075 -0.00035 -0.00036
Mg3 -0.00075 0.00035 0.00036
Mg4 0.00000 0.00000 0.00000
Mg5 0.00000 0.00000 0.00000
Mg6 -0.00068 0.00496 0.00072
Te1 -0.02388 -0.00091 0.09338
Te2 0.02388 0.00091 -0.09338
I1 0.00199 0.00378 0.00311
I2 -0.00065 0.00072 -0.00044
I3 0.05661 -0.07798 -0.05064
I4 -0.00199 -0.00378 -0.00311
I5 -0.06037 -0.07651 0.05868
I6 0.00170 0.00382 0.01346
I7 -0.00013 -0.03619 0.00228
I8 0.00403 -0.00265 0.01245
I9 -0.00095 -0.00304 -0.00108
I10 -0.00403 0.00265 -0.01245
I11 -0.00170 -0.00382 -0.01346
I12 0.06037 0.07651 -0.05868
I13 0.00095 0.00304 0.00108
I14 -0.05661 0.07798 0.05064
I15 0.00013 0.03619 -0.00228
I16 0.00065 -0.00072 0.00044
I17 0.00125 -0.00036 0.00035
I18 -0.00125 0.00036 -0.00035
I19 -0.00116 -0.00177 -0.00038
I20 0.00116 0.00177 0.00038
```

For the strain xx, ε∞ xx has the slope (5.236105 − 5.259663)/0.02 = -1.1779. The slope of the inverse is −ε∞⁻¹ (slope) ε∞⁻¹. Here and for the indices, ε∞ is the unstrained one of the permittivity's run, from a mesh of 3×2×2, whose xx, yy, zz, yz, xz and xy are 5.3966, 5.2435, 4.4002, -0.0011, 0.0577, -0.0006. With the light's pairs xx, yy, zz, yz, xz and xy as rows and the strains as columns, and averaged over the symmetry, p with the atoms held is:

```
 0.041   0.117   0.070  -0.001  -0.052   0.002
 0.107   0.049   0.058  -0.002   0.036   0.001
 0.089   0.095   0.201   0.000  -0.004   0.001
 0.000   0.000   0.000  -0.044   0.002   0.019
-0.026   0.018   0.001  -0.001  -0.044  -0.002
 0.000  -0.002   0.000   0.033   0.000  -0.020
```

The strain's forces shift the atoms by the inverse of the force constants times those forces, and the Raman tensors turn the shifts into a further change of ε∞, 4π/V times their product. That adds:

```
 0.169   0.077   0.118   0.000   0.032   0.000
 0.128   0.201   0.145   0.000  -0.009   0.000
 0.163   0.150   0.346   0.000  -0.007   0.000
 0.000   0.000   0.000   0.068   0.000  -0.016
 0.019  -0.019  -0.004   0.000   0.070   0.000
 0.000   0.000   0.000  -0.009   0.000   0.054
```

So the whole tensor is:

```
 0.210   0.194   0.188  -0.001  -0.019   0.002
 0.235   0.250   0.203  -0.002   0.028   0.001
 0.251   0.245   0.547   0.000  -0.011   0.001
-0.001   0.001   0.000   0.025   0.002   0.004
-0.007  -0.001  -0.003  -0.001   0.025  -0.002
 0.000  -0.002   0.000   0.025   0.000   0.034
```

The strain zz was repeated from a mesh of 4×3×2, which returned these values of ε∞ for its two senses:

```
5.337855 5.205778 4.350027 -0.005872 0.053215 -0.008613
5.376610 5.234995 4.428691 -0.006249 0.055092 -0.008783
```

Its largest entry is p₃₃ = 0.547. The tests of the frequencies move the ions' part by up to 0.0005, and the Raman tensors' error by up to 0.0054. That repeat moves its column by up to 0.0046. In quadrature, and rounded up, that is ±0.008. The cutoff and the size of the strains weren't tested.

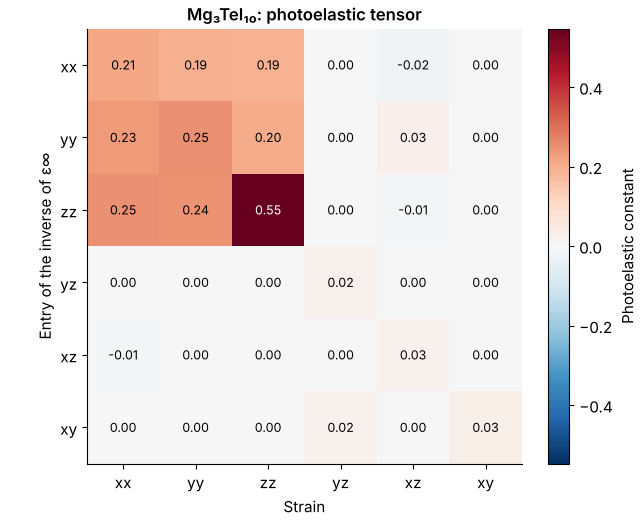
The photoelastic constants of polymorph S1 of Mg3TeI10, with the atoms free: the change of each entry of the inverse of ε∞ for each strain.

The same stresses and forces give the elastic constants in GPa, with the atoms free:

```
41.2  11.8   6.0   0.0  -1.0   0.0
11.8  39.2   6.2   0.0   1.0   0.0
 6.0   6.2  22.6   0.0  -0.1   0.0
 0.0   0.0   0.0   5.6   0.0   1.0
-1.0   1.0  -0.1   0.0   5.3   0.0
 0.0   0.0   0.0   1.0   0.0  14.5
```

Their inverse gives the strains for a pressure of 1 GPa as -1.4651, -1.5353, -3.6180, -0.0183, -0.0483, -0.0017%. Through p, ε∞ then changes by 0.37464, 0.40206 and 0.52722 along x, y and z, and over 2n that is 0.08064, 0.08779 and 0.12567 in the index for each GPa.

Sound bends light in proportion to n⁶p²/ρv³. The density ρ is 4714 kg/m³, and the speed v of a compression along each axis, taken as √(C/ρ) with that axis's own constant, is 2955, 2885 and 2189 m/s. With the light's polarisation as rows and the sound's direction as columns, the figures in 10⁻¹⁵ s³/kg are:

```
 57.15   52.36  112.69
 65.47   79.50  119.73
 44.20   45.15  515.93
```

That leaves out the coupling to shear waves along an axis of low symmetry.

The error bars are numerical, and rounded up. They leave out the functional's own error, which is usually the larger, and all effects of temperature.

```
Our DFT code, r²SCAN+rVV10, the stress and forces of a strained cell: 28 atoms (P-1 at rest), 4×3×2 k-points, 500 eV, 5 s (median of 12 runs) on one NVIDIA GB200 GPU
Our DFT code, r²SCAN, ε∞ of a strained cell: 28 atoms (P-1 at rest), 3×2×2 k-points, 500 eV, 66 s (median of 12 runs) on one NVIDIA GB200 GPU
Our DFT code, r²SCAN, ε∞ of a strained cell, from a finer mesh: 28 atoms (P-1 at rest), 4×3×2 k-points, 500 eV, 123 s (median of 2 runs) on one NVIDIA GB200 GPU
```
